# Powder patterns and thermal motion: Yb2Os3S8O24, polymorph S10

DFT here is VASP in r²SCAN+rVV10.

The nominal charges in Yb2Os3S8O24 are Yb +2, Os +4, S +4 and O -2.

The phonons here are calculated in the learned interatomic potential that was used for the structure search.

A powder pattern is how a laboratory would recognise the phase. The lines' places follow from the cell by Bragg's law, λ = 2d sin θ, and their strengths from the structure factor F = Σ f·exp(−2π² g·U·g)·exp(2πi g·r), summed over the atoms. Here g is the reciprocal vector of length 1/d, r an atom's place, U its tensor of mean square displacements, and f its scattering strength. For X-rays f starts at the atomic number and falls with sin θ/λ, and for neutrons it's a fixed length, which doesn't grow with the atomic number. Both come from standard tables for neutral, natural atoms. The wavelength is set to λ = 1.5406 Å (copper Kα₁) throughout.

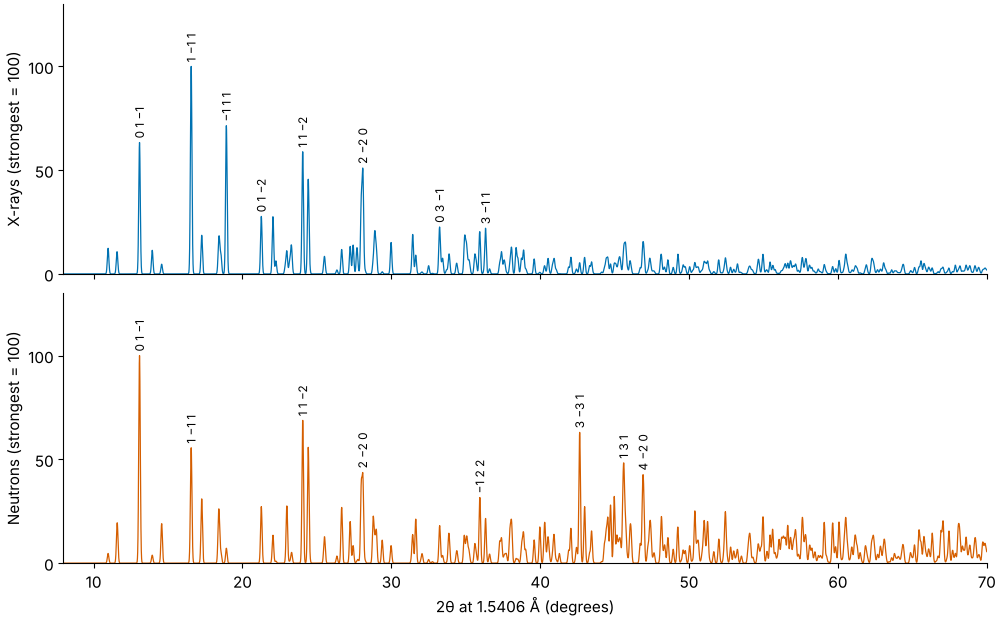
The calculated powder pattern of S10, for X-rays (top) and neutrons (bottom). Lines are given a full width of 0.12°, and some strong peaks are labelled, in the conventional cell of S10, by the reflection that adds the most at their top.

## Polymorph S10

DFT's static cell, in P1, has a = 7.953, b = 8.300 and c = 8.511 Å, with α = 107.3°, β = 94.8° and γ = 103.8°. The thermal strain comes from the learned potential's phonons in twelve strained cells. To first order it is the elastic compliance times Σ E·γ/V, where E is a mode's energy with its zero-point part, γ its Grüneisen tensor and V the volume. At 300 K that gives 0.35%, 0.22% and 0.61% along a, b and c. The cell then has a = 7.980, b = 8.318 and c = 8.562 Å, with α = 107.4°, β = 94.8° and γ = 103.8°, which is 1.2% larger in volume. The fractional coordinates are left as DFT's.

### Thermal motion

An atom of mass m has U = Σ E·e·e*/(m·ω²), averaged over the mesh's wave vectors and summed over the branches, where E is a mode's energy with its zero-point part and e the atom's part of its eigenvector. These come from the learned potential's harmonic phonons, on a mesh of 8×8×8. A finite mesh misses a little of the longest waves' motion. At 300 K the distinct sites have the following, in Å², with B = 8π²U for the mean.

| Element and Wyckoff letter | x | y | z | Least U | Middle | Greatest | Mean U | B |
| --- | --- | --- | --- | --- | --- | --- | --- | --- |
| O a | 0.1716 | 0.9707 | 0.5981 | 0.0059 | 0.0089 | 0.0182 | 0.0110 | 0.87 |
| O a | 0.1545 | 0.5313 | 0.2158 | 0.0063 | 0.0110 | 0.0191 | 0.0121 | 0.96 |
| O a | 0.5990 | 0.1161 | 0.7134 | 0.0073 | 0.0113 | 0.0315 | 0.0167 | 1.32 |
| O a | 0.2758 | 0.9433 | 0.9747 | 0.0074 | 0.0109 | 0.0180 | 0.0121 | 0.96 |
| O a | 0.8667 | 0.6491 | 0.9511 | 0.0072 | 0.0099 | 0.0183 | 0.0118 | 0.93 |
| O a | 0.8684 | 0.9158 | 0.2246 | 0.0080 | 0.0112 | 0.0194 | 0.0129 | 1.02 |
| O a | 0.6280 | 0.5178 | 0.7224 | 0.0084 | 0.0118 | 0.0205 | 0.0136 | 1.07 |
| O a | 0.3384 | 0.3548 | 0.0869 | 0.0081 | 0.0144 | 0.0339 | 0.0188 | 1.49 |
| O a | 0.9129 | 0.2626 | 0.8042 | 0.0076 | 0.0111 | 0.0199 | 0.0129 | 1.01 |
| O a | 0.0827 | 0.1962 | 0.5181 | 0.0052 | 0.0125 | 0.0158 | 0.0112 | 0.88 |
| O a | 0.9059 | 0.6976 | 0.3558 | 0.0055 | 0.0107 | 0.0187 | 0.0116 | 0.92 |
| O a | 0.5030 | 0.9677 | 0.1981 | 0.0074 | 0.0089 | 0.0179 | 0.0114 | 0.90 |
| O a | 0.3603 | 0.1483 | 0.4674 | 0.0057 | 0.0090 | 0.0149 | 0.0099 | 0.78 |
| O a | 0.7552 | 0.9121 | 0.4740 | 0.0061 | 0.0076 | 0.0123 | 0.0087 | 0.69 |
| O a | 0.4094 | 0.8305 | 0.4507 | 0.0057 | 0.0087 | 0.0130 | 0.0091 | 0.72 |
| O a | 0.3496 | 0.6861 | 0.9972 | 0.0063 | 0.0118 | 0.0221 | 0.0134 | 1.06 |
| O a | 0.6951 | 0.3209 | 0.9857 | 0.0063 | 0.0175 | 0.0182 | 0.0140 | 1.10 |
| O a | 0.3425 | 0.4302 | 0.3842 | 0.0113 | 0.0129 | 0.0296 | 0.0180 | 1.42 |
| O a | 0.7721 | 0.0483 | 0.9231 | 0.0060 | 0.0131 | 0.0207 | 0.0133 | 1.05 |
| O a | 0.6267 | 0.6703 | 0.2169 | 0.0059 | 0.0104 | 0.0193 | 0.0119 | 0.94 |
| O a | 0.0874 | 0.2235 | 0.1839 | 0.0058 | 0.0150 | 0.0280 | 0.0163 | 1.28 |
| O a | 0.8749 | 0.7672 | 0.7283 | 0.0076 | 0.0104 | 0.0179 | 0.0120 | 0.94 |
| O a | 0.3090 | 0.2753 | 0.7539 | 0.0061 | 0.0185 | 0.0216 | 0.0154 | 1.21 |
| O a | 0.1874 | 0.8473 | 0.1947 | 0.0074 | 0.0094 | 0.0124 | 0.0097 | 0.77 |
| S a | 0.7887 | 0.7992 | 0.3125 | 0.0047 | 0.0062 | 0.0095 | 0.0068 | 0.54 |
| S a | 0.3328 | 0.8591 | 0.0909 | 0.0054 | 0.0065 | 0.0097 | 0.0072 | 0.57 |
| S a | 0.8216 | 0.5981 | 0.7625 | 0.0051 | 0.0077 | 0.0105 | 0.0078 | 0.62 |
| S a | 0.2366 | 0.3814 | 0.2234 | 0.0048 | 0.0087 | 0.0126 | 0.0087 | 0.69 |
| S a | 0.7457 | 0.1868 | 0.8597 | 0.0057 | 0.0064 | 0.0088 | 0.0069 | 0.55 |
| S a | 0.2347 | 0.1520 | 0.5874 | 0.0044 | 0.0060 | 0.0089 | 0.0064 | 0.51 |
| S a | 0.1539 | 0.5921 | 0.5776 | 0.0060 | 0.0100 | 0.0105 | 0.0088 | 0.70 |
| S a | 0.7434 | 0.2787 | 0.4255 | 0.0064 | 0.0099 | 0.0145 | 0.0103 | 0.81 |
| Yb a | 0.9923 | 0.9488 | 0.0085 | 0.0054 | 0.0076 | 0.0084 | 0.0071 | 0.56 |
| Yb a | 0.5175 | 0.4914 | 0.9556 | 0.0051 | 0.0068 | 0.0110 | 0.0077 | 0.61 |
| Os a | 0.1710 | 0.7446 | 0.4075 | 0.0045 | 0.0050 | 0.0076 | 0.0057 | 0.45 |
| Os a | 0.5748 | 0.0471 | 0.4615 | 0.0045 | 0.0050 | 0.0078 | 0.0058 | 0.46 |
| Os a | 0.9661 | 0.3982 | 0.6345 | 0.0054 | 0.0058 | 0.0079 | 0.0064 | 0.50 |

| T (K) | Mean U of O | Mean U of S | Mean U of Yb | Mean U of Os |
| --- | --- | --- | --- | --- |
| 0 | 0.0037 | 0.0019 | 0.0011 | 0.0009 |
| 100 | 0.0057 | 0.0033 | 0.0027 | 0.0022 |
| 200 | 0.0091 | 0.0055 | 0.0050 | 0.0040 |
| 300 | 0.0128 | 0.0079 | 0.0074 | 0.0060 |
| 400 | 0.0167 | 0.0103 | 0.0098 | 0.0079 |
| 600 | 0.0245 | 0.0152 | 0.0147 | 0.0118 |
| 900 | 0.0365 | 0.0226 | 0.0220 | 0.0177 |

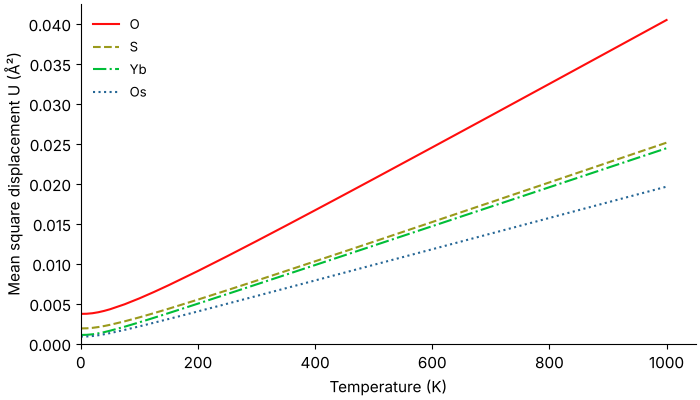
The harmonic mean square displacement along one direction in S10, averaged over directions and over each element's atoms. What remains at 0 K is zero-point motion.

### The strongest X-ray line, worked through

For 1 −1 1, d = 5.3506 Å, so 2θ = 16.55° and sin θ/λ = 0.0934 per Å. Each element's sum is over its atoms in the calculated cell of 37, and holds their phases and thermal factors.

| Element | f (electrons) | Sum, real part | Imaginary part |
| --- | --- | --- | --- |
| O | 7.33 | −0.428 | 0.273 |
| S | 14.38 | 0.683 | 0.678 |
| Yb | 66.33 | 1.930 | 0.206 |
| Os | 72.34 | 1.788 | 0.023 |

Adding f times each sum gives |F| = 265.3 electrons. The line's strength is |F|² times the number of equivalent reflections, 2, times the Lorentz and polarisation factor (1 + cos²2θ)/(sin²θ·cos θ) = 93.6. Neutrons have the same form without the factor 1 + cos²2θ.

### Lines

From 2θ = 3.1° to 70°, 388 distinct reflections reach 1% of the strongest for X-rays or for neutrons. These are the 150 strongest. Reflections that overlap are listed apart.

| h k l | d (Å) | 2θ (°) | Equivalents | X-ray F (electrons) | X-ray strength (strongest = 100) | Neutron F (fm) | Neutron strength (strongest = 100) |
| --- | --- | --- | --- | --- | --- | --- | --- |
| 0 0 1 | 8.0563 | 10.97 | 2 | 61.4 | 12.4 | 8.3 | 4.7 |
| 1 0 0 | 7.6417 | 11.57 | 2 | 54.6 | 8.8 | 9.9 | 5.9 |
| 0 1 0 | 7.6275 | 11.59 | 2 | 26.6 | 2.1 | 15.1 | 13.9 |
| 0 1 −1 | 6.7611 | 13.08 | 2 | 166.2 | 63.3 | 45.8 | 100.0 |
| 1 −1 0 | 6.3481 | 13.94 | 2 | 75.1 | 11.4 | 9.5 | 3.8 |
| 1 0 −1 | 6.0740 | 14.57 | 2 | 50.5 | 4.7 | 22.2 | 19.0 |
| 1 −1 1 | 5.3506 | 16.55 | 2 | 265.3 | 100.0 | 43.0 | 55.6 |
| 1 0 1 | 5.1327 | 17.26 | 2 | 119.6 | 18.6 | 33.5 | 31.0 |
| 1 1 −1 | 4.8184 | 18.40 | 2 | 94.5 | 10.2 | 28.7 | 20.0 |
| 0 1 1 | 4.8049 | 18.45 | 2 | 95.8 | 10.4 | 19.3 | 9.0 |
| 1 1 0 | 4.7776 | 18.56 | 2 | 87.1 | 8.5 | 13.7 | 4.5 |
| −1 1 1 | 4.6873 | 18.92 | 2 | 257.4 | 71.5 | 17.7 | 7.2 |
| 0 1 −2 | 4.1747 | 21.27 | 2 | 180.8 | 27.7 | 38.5 | 27.2 |
| 0 0 2 | 4.0282 | 22.05 | 2 | 187.3 | 27.6 | 28.0 | 13.5 |
| 0 2 −1 | 3.9929 | 22.25 | 2 | 90.3 | 6.3 | 7.5 | 1.0 |
| 1 −2 0 | 3.8668 | 22.98 | 2 | 117.5 | 10.0 | 41.4 | 27.2 |
| 2 0 0 | 3.8208 | 23.26 | 2 | 103.4 | 7.5 | 7.7 | 0.9 |
| 0 2 0 | 3.8138 | 23.31 | 2 | 104.1 | 7.6 | 17.1 | 4.5 |
| 2 0 −1 | 3.6999 | 24.03 | 2 | 134.0 | 11.8 | 21.3 | 6.6 |
| 1 1 −2 | 3.6974 | 24.05 | 2 | 269.3 | 47.6 | 65.7 | 62.5 |
| 1 1 1 | 3.6426 | 24.42 | 2 | 266.0 | 45.0 | 62.6 | 55.1 |
| 2 −1 1 | 3.4872 | 25.52 | 2 | 97.4 | 5.5 | 26.6 | 9.1 |
| 1 0 2 | 3.3406 | 26.66 | 2 | 149.4 | 11.8 | 47.5 | 26.8 |
| 1 2 −1 | 3.2718 | 27.23 | 2 | 162.1 | 13.3 | 41.9 | 20.0 |
| 2 0 1 | 3.2485 | 27.43 | 2 | 167.3 | 13.9 | 27.4 | 8.4 |
| 1 −2 2 | 3.2193 | 27.69 | 2 | 158.0 | 12.2 | 8.4 | 0.8 |
| 2 1 −1 | 3.1860 | 27.98 | 2 | 257.0 | 31.5 | 54.6 | 32.4 |
| 2 −2 0 | 3.1741 | 28.09 | 2 | 314.4 | 46.7 | 60.0 | 38.8 |
| 2 −2 1 | 3.0997 | 28.78 | 2 | 108.9 | 5.3 | 45.0 | 20.9 |
| 1 2 0 | 3.0879 | 28.89 | 2 | 186.9 | 15.5 | 25.8 | 6.8 |
| 0 2 1 | 3.0773 | 28.99 | 2 | 159.4 | 11.2 | 38.6 | 15.1 |
| 2 0 −2 | 3.0370 | 29.39 | 2 | 49.2 | 1.0 | 33.5 | 11.1 |
| 1 2 −2 | 2.9778 | 29.98 | 2 | 192.0 | 15.2 | 29.8 | 8.4 |
| 0 1 −3 | 2.8433 | 31.44 | 2 | 222.9 | 18.4 | 38.6 | 13.0 |
| −2 2 1 | 2.8256 | 31.64 | 2 | 157.1 | 9.0 | 49.6 | 21.2 |
| 1 1 2 | 2.6945 | 33.22 | 2 | 167.0 | 9.2 | 19.4 | 3.0 |
| 0 3 −1 | 2.6925 | 33.25 | 2 | 203.9 | 13.7 | 44.1 | 15.2 |
| 3 −1 0 | 2.6461 | 33.85 | 2 | 119.8 | 4.5 | 34.1 | 8.8 |
| 1 −3 2 | 2.5693 | 34.89 | 2 | 123.6 | 4.5 | 40.9 | 12.0 |
| 2 0 2 | 2.5663 | 34.93 | 2 | 214.5 | 13.6 | 14.1 | 1.4 |
| −3 1 1 | 2.5594 | 35.03 | 2 | 197.2 | 11.4 | 34.7 | 8.6 |
| 3 0 −1 | 2.5545 | 35.10 | 2 | 133.4 | 5.2 | 32.9 | 7.7 |
| 1 −2 3 | 2.5197 | 35.60 | 2 | 174.7 | 8.7 | 35.4 | 8.7 |
| 2 −3 1 | 2.4976 | 35.93 | 2 | 221.1 | 13.6 | 40.8 | 11.3 |
| −1 2 2 | 2.4958 | 35.95 | 2 | 163.9 | 7.4 | 55.9 | 21.3 |
| 3 −1 1 | 2.4710 | 36.33 | 2 | 283.6 | 21.8 | 56.8 | 21.5 |
| 0 2 2 | 2.4024 | 37.40 | 2 | 201.0 | 10.3 | 42.6 | 11.5 |
| 1 3 −1 | 2.3693 | 37.95 | 2 | 86.5 | 1.8 | 38.0 | 8.9 |
| 2 1 −3 | 2.3661 | 38.00 | 2 | 139.4 | 4.8 | 38.2 | 9.0 |
| −1 1 3 | 2.3612 | 38.08 | 2 | 214.0 | 11.2 | 53.2 | 17.3 |
| −2 2 2 | 2.3437 | 38.38 | 2 | 226.6 | 12.3 | 19.0 | 2.2 |
| 3 0 −2 | 2.3364 | 38.50 | 2 | 172.5 | 7.1 | 17.6 | 1.9 |
| −1 3 1 | 2.3220 | 38.75 | 2 | 141.9 | 4.7 | 32.4 | 6.2 |
| 1 3 −2 | 2.3139 | 38.89 | 2 | 205.8 | 9.9 | 38.9 | 8.9 |
| −3 1 2 | 2.2744 | 39.59 | 2 | 179.4 | 7.2 | 44.3 | 11.2 |
| 0 3 −3 | 2.2537 | 39.97 | 2 | 60.0 | 0.8 | 55.8 | 17.4 |
| 3 1 0 | 2.2372 | 40.28 | 2 | 121.2 | 3.2 | 48.3 | 12.9 |
| 1 3 0 | 2.2343 | 40.33 | 2 | 75.1 | 1.2 | 41.7 | 9.6 |
| 0 3 1 | 2.2235 | 40.54 | 2 | 165.9 | 5.9 | 37.5 | 7.7 |
| 2 −1 3 | 2.2046 | 40.90 | 2 | 94.6 | 1.9 | 34.9 | 6.6 |
| 2 −2 3 | 2.2024 | 40.95 | 2 | 166.6 | 5.8 | 39.1 | 8.2 |
| 2 2 −3 | 2.1465 | 42.06 | 2 | 169.1 | 5.6 | 56.9 | 16.6 |
| 0 1 −4 | 2.1280 | 42.44 | 2 | 105.4 | 2.1 | 37.4 | 7.0 |
| 3 −3 1 | 2.1183 | 42.65 | 2 | 165.3 | 5.2 | 103.5 | 53.5 |
| 2 2 1 | 2.1179 | 42.66 | 2 | 32.5 | 0.2 | 38.7 | 7.5 |
| 1 3 −3 | 2.1025 | 42.98 | 2 | 198.0 | 7.3 | 73.5 | 26.6 |
| 1 1 3 | 2.0810 | 43.45 | 2 | 177.1 | 5.7 | 56.4 | 15.4 |
| 2 0 3 | 2.0424 | 44.31 | 2 | 131.9 | 3.0 | 42.7 | 8.5 |
| 1 −4 2 | 2.0375 | 44.43 | 2 | 97.1 | 1.6 | 44.5 | 9.2 |
| 1 0 −4 | 2.0331 | 44.53 | 2 | 155.4 | 4.2 | 47.3 | 10.4 |
| 3 1 1 | 2.0319 | 44.56 | 2 | 140.4 | 3.4 | 49.3 | 11.3 |
| 1 2 −4 | 2.0247 | 44.72 | 2 | 150.2 | 3.9 | 40.1 | 7.4 |
| 3 0 −3 | 2.0247 | 44.72 | 2 | 74.3 | 0.9 | 66.9 | 20.6 |
| 0 0 4 | 2.0141 | 44.97 | 2 | 163.2 | 4.5 | 84.0 | 32.1 |
| 3 0 2 | 2.0068 | 45.14 | 2 | 99.6 | 1.7 | 52.3 | 12.4 |
| 1 −2 4 | 2.0026 | 45.24 | 2 | 151.1 | 3.8 | 36.7 | 6.1 |
| 1 −1 4 | 1.9994 | 45.32 | 2 | 180.1 | 5.4 | 40.2 | 7.3 |
| 2 −4 1 | 1.9964 | 45.39 | 2 | 73.9 | 0.9 | 39.0 | 6.8 |
| 2 3 −1 | 1.9898 | 45.55 | 2 | 115.2 | 2.2 | 70.9 | 22.4 |
| 4 −1 0 | 1.9874 | 45.61 | 2 | 25.2 | 0.1 | 44.0 | 8.6 |
| 1 3 1 | 1.9869 | 45.62 | 2 | 196.3 | 6.3 | 65.6 | 19.1 |
| −1 2 3 | 1.9858 | 45.65 | 2 | 121.4 | 2.4 | 44.1 | 8.6 |
| −3 3 1 | 1.9818 | 45.75 | 2 | 245.8 | 9.8 | 56.1 | 13.9 |
| −4 1 1 | 1.9702 | 46.03 | 2 | 139.9 | 3.1 | 40.7 | 7.2 |
| −1 3 2 | 1.9672 | 46.11 | 2 | 121.2 | 2.3 | 53.6 | 12.5 |
| 2 1 −4 | 1.9429 | 46.71 | 2 | 68.0 | 0.7 | 40.0 | 6.8 |
| 4 −2 0 | 1.9361 | 46.89 | 2 | 270.8 | 11.3 | 86.8 | 31.9 |
| 2 −4 0 | 1.9334 | 46.96 | 2 | 193.4 | 5.7 | 62.2 | 16.4 |
| 4 0 −1 | 1.9328 | 46.97 | 2 | 154.4 | 3.6 | 38.3 | 6.2 |
| −2 3 2 | 1.9229 | 47.23 | 2 | 96.0 | 1.4 | 41.1 | 7.1 |
| 0 2 3 | 1.9183 | 47.35 | 2 | 192.5 | 5.6 | 54.9 | 12.6 |
| 0 3 −4 | 1.9154 | 47.43 | 2 | 144.6 | 3.1 | 57.4 | 13.7 |
| 1 −4 3 | 1.8883 | 48.15 | 2 | 177.3 | 4.5 | 58.4 | 13.8 |
| 1 −3 4 | 1.8801 | 48.37 | 2 | 99.0 | 1.4 | 40.4 | 6.6 |
| 0 4 −3 | 1.8730 | 48.57 | 2 | 202.8 | 5.8 | 46.5 | 8.6 |
| 3 −2 3 | 1.8599 | 48.93 | 2 | 148.7 | 3.1 | 41.0 | 6.6 |
| 2 2 −4 | 1.8487 | 49.25 | 2 | 181.3 | 4.5 | 47.0 | 8.6 |
| 2 2 2 | 1.8213 | 50.04 | 2 | 162.1 | 3.5 | 47.1 | 8.4 |
| 3 2 −3 | 1.8096 | 50.39 | 2 | 202.3 | 5.3 | 81.5 | 24.9 |
| −1 4 1 | 1.8048 | 50.53 | 2 | 124.0 | 2.0 | 44.7 | 7.5 |
| 2 1 3 | 1.8017 | 50.62 | 2 | 149.1 | 2.9 | 49.3 | 9.1 |
| 4 1 −1 | 1.7898 | 50.98 | 2 | 140.3 | 2.5 | 45.1 | 7.5 |
| −2 1 4 | 1.7884 | 51.03 | 2 | 169.2 | 3.6 | 62.0 | 14.1 |
| −2 4 1 | 1.7819 | 51.23 | 2 | 81.6 | 0.8 | 50.4 | 9.3 |
| 3 1 2 | 1.7805 | 51.27 | 2 | 125.2 | 2.0 | 44.3 | 7.2 |
| 4 −2 2 | 1.7436 | 52.44 | 2 | 208.3 | 5.2 | 74.8 | 19.6 |
| 4 0 −3 | 1.6963 | 54.02 | 2 | 137.2 | 2.1 | 45.0 | 6.8 |
| 1 1 −5 | 1.6945 | 54.08 | 2 | 111.8 | 1.4 | 43.8 | 6.4 |
| 0 1 −5 | 1.6933 | 54.12 | 2 | 130.9 | 1.9 | 43.7 | 6.4 |
| −3 4 1 | 1.6733 | 54.82 | 2 | 59.0 | 0.4 | 45.3 | 6.7 |
| −4 1 3 | 1.6692 | 54.96 | 2 | 147.8 | 2.3 | 45.7 | 6.8 |
| 3 3 −2 | 1.6689 | 54.98 | 2 | 225.7 | 5.4 | 64.2 | 13.4 |
| 1 −5 2 | 1.6561 | 55.44 | 2 | 234.1 | 5.7 | 64.8 | 13.5 |
| 1 −5 1 | 1.6516 | 55.60 | 2 | 131.4 | 1.8 | 62.3 | 12.4 |
| 1 −2 5 | 1.6396 | 56.05 | 2 | 47.6 | 0.2 | 59.6 | 11.2 |
| 3 −4 3 | 1.6351 | 56.21 | 2 | 82.5 | 0.7 | 54.2 | 9.2 |
| 1 0 −5 | 1.6326 | 56.30 | 2 | 103.3 | 1.1 | 46.5 | 6.8 |
| 2 −5 1 | 1.6311 | 56.36 | 2 | 129.3 | 1.7 | 48.3 | 7.3 |
| 4 1 1 | 1.6286 | 56.45 | 2 | 188.4 | 3.6 | 49.3 | 7.6 |
| 0 3 −5 | 1.6242 | 56.62 | 2 | 161.8 | 2.6 | 53.6 | 8.9 |
| 2 4 −1 | 1.6197 | 56.79 | 2 | 218.7 | 4.7 | 54.0 | 9.0 |
| 2 1 −5 | 1.6180 | 56.86 | 2 | 173.1 | 3.0 | 44.5 | 6.1 |
| 0 0 5 | 1.6113 | 57.12 | 2 | 155.6 | 2.4 | 54.7 | 9.2 |
| 2 −4 4 | 1.6097 | 57.18 | 2 | 182.1 | 3.2 | 56.2 | 9.7 |
| 4 2 −1 | 1.5992 | 57.59 | 2 | 188.5 | 3.4 | 47.9 | 6.9 |
| 3 −2 4 | 1.5977 | 57.65 | 2 | 149.8 | 2.2 | 54.5 | 9.0 |
| −2 4 2 | 1.5947 | 57.77 | 2 | 138.1 | 1.8 | 49.0 | 7.2 |
| 3 3 0 | 1.5925 | 57.85 | 2 | 194.6 | 3.6 | 47.9 | 6.9 |
| −3 3 3 | 1.5624 | 59.08 | 2 | 217.8 | 4.3 | 81.9 | 19.5 |
| 3 2 2 | 1.5487 | 59.65 | 2 | 176.2 | 2.8 | 73.1 | 15.3 |
| 4 −3 3 | 1.5393 | 60.05 | 2 | 171.0 | 2.6 | 65.1 | 12.0 |
| 0 4 2 | 1.5386 | 60.08 | 2 | 213.0 | 4.0 | 48.2 | 6.6 |
| −5 1 2 | 1.5310 | 60.41 | 2 | 164.5 | 2.3 | 55.7 | 8.7 |
| 5 0 0 | 1.5283 | 60.53 | 2 | 212.2 | 3.9 | 52.4 | 7.7 |
| 5 0 −2 | 1.5154 | 61.10 | 2 | 134.1 | 1.5 | 50.8 | 7.1 |
| −1 1 5 | 1.5137 | 61.18 | 2 | 191.6 | 3.1 | 60.7 | 10.2 |
| 1 5 −2 | 1.5112 | 61.29 | 2 | 149.2 | 1.9 | 51.7 | 7.4 |
| 2 −3 5 | 1.4993 | 61.83 | 2 | 144.3 | 1.7 | 50.2 | 6.8 |
| −5 3 1 | 1.4732 | 63.05 | 2 | 220.1 | 3.8 | 50.1 | 6.6 |
| 0 5 −4 | 1.4715 | 63.13 | 2 | 110.7 | 1.0 | 56.7 | 8.5 |
| 1 4 2 | 1.4310 | 65.14 | 2 | 148.9 | 1.6 | 49.6 | 6.2 |
| 5 −1 2 | 1.4253 | 65.43 | 2 | 165.3 | 2.0 | 49.5 | 6.1 |
| 1 5 0 | 1.4223 | 65.58 | 2 | 223.2 | 3.6 | 50.8 | 6.4 |
| 3 4 −3 | 1.4082 | 66.33 | 2 | 174.7 | 2.1 | 70.4 | 12.2 |
| −4 2 4 | 1.3973 | 66.91 | 2 | 149.2 | 1.5 | 70.5 | 12.1 |
| 4 −2 4 | 1.3943 | 67.07 | 2 | 181.1 | 2.3 | 83.2 | 16.7 |
| 4 3 −3 | 1.3871 | 67.47 | 2 | 117.0 | 0.9 | 63.6 | 9.7 |
| 2 −6 2 | 1.3762 | 68.07 | 2 | 155.0 | 1.6 | 77.3 | 14.2 |
| 3 −3 5 | 1.3747 | 68.16 | 2 | 117.2 | 0.9 | 68.0 | 10.9 |
| 2 −6 1 | 1.3669 | 68.60 | 2 | 221.9 | 3.2 | 61.6 | 8.9 |

## Limits

Texture, absorption, anomalous scattering and diffuse scattering are left out. The neutron pattern is the nuclei's alone, with no magnetic lines. No separate long-range electric term is added to the phonons, so the splitting of longitudinal from transverse optical modes is missing at Γ and rough near it.


DFT did not finish relaxing S10, so its peaks' angles, and their shifts in the learned potential's cell, are for a cell that isn't
  at DFT's minimum.

Relaxed in the learned potential, S10 has the same structure as S4, with no atom over 0.01 Å from its counterpart. So the thermal
  motion and expansion here are that one structure's, and can't tell those polymorphs apart.